# Bound pairs of defects: Lu3B8Sb5O24, polymorph S11

The nominal charges in Lu3B8Sb5O24 are Lu +3, B +3, Sb +3 and O -2.

Defects of opposite charge attract, and two antisites that undo each other can sit side by side. So the cheapest neutral exchanges or pairs of vacancies were put in one cell and relaxed, the first on its chosen site and the second on the nearest site of its kind. A vacancy near its own interstitial wasn't tried. Such a pair may heal, but where it doesn't it can be much cheaper than the two apart. Such a cell is neutral, but its dipole still meets its images. That is taken away as for two point charges, of the size that the two have when apart, in the static permittivity, and half of it joins the error bar, taken at their nominal charges if those are larger.

The supercell of 80 atoms, the settings of VASP's r²SCAN+rVV10, the formation energy and the crystal's chemical potentials are those of the native point defects. There the perfect cell's energy was −1071.1201 eV, and HSE06's band edges gave E_v = 2.512 eV and a gap of 4.91 eV.

## The Lu-on-Sb antisite with the Sb-on-Lu antisite

The two sites are 3.97 Å apart in the perfect crystal. VASP printed this energy after each step of the relaxation, in eV, and then these last iterations.

```
   1 F= -.10690485E+04 E0= -.10690485E+04  d E =-.184598E-23
   1 F= -.10697843E+04 E0= -.10697843E+04  d E =-.106978E+04
   2 F= -.10694938E+04 E0= -.10694938E+04  d E =-.106949E+04
   3 F= -.10701268E+04 E0= -.10701268E+04  d E =-.107013E+04
   4 F= -.10701607E+04 E0= -.10701607E+04  d E =-.107016E+04
   5 F= -.10687777E+04 E0= -.10687777E+04  d E =-.106878E+04
   6 F= -.10704227E+04 E0= -.10704227E+04  d E =-.107042E+04
   7 F= -.10700187E+04 E0= -.10700187E+04  d E =-.107002E+04
   8 F= -.10705620E+04 E0= -.10705620E+04  d E =-.107056E+04
   9 F= -.10702916E+04 E0= -.10702916E+04  d E =-.107029E+04
  10 F= -.10706285E+04 E0= -.10706285E+04  d E =-.107063E+04
  11 F= -.10699536E+04 E0= -.10699536E+04  d E =-.106995E+04
  12 F= -.10706472E+04 E0= -.10706472E+04  d E =-.107065E+04
  13 F= -.10704671E+04 E0= -.10704671E+04  d E =-.107047E+04
  14 F= -.10706653E+04 E0= -.10706653E+04  d E =-.107067E+04
  15 F= -.10705452E+04 E0= -.10705452E+04  d E =-.107055E+04
  16 F= -.10706948E+04 E0= -.10706948E+04  d E =-.107069E+04
  17 F= -.10706088E+04 E0= -.10706088E+04  d E =-.107061E+04
  18 F= -.10707049E+04 E0= -.10707049E+04  d E =-.107070E+04
  19 F= -.10705900E+04 E0= -.10705900E+04  d E =-.107059E+04
  20 F= -.10707053E+04 E0= -.10707053E+04  d E =-.107071E+04
  21 F= -.10705980E+04 E0= -.10705980E+04  d E =-.107060E+04
  22 F= -.10707061E+04 E0= -.10707061E+04  d E =-.107071E+04
  23 F= -.10706263E+04 E0= -.10706263E+04  d E =-.107063E+04
  24 F= -.10707171E+04 E0= -.10707171E+04  d E =-.107072E+04
  25 F= -.10706490E+04 E0= -.10706490E+04  d E =-.107065E+04
  26 F= -.10707164E+04 E0= -.10707164E+04  d E =-.107072E+04
  27 F= -.10706874E+04 E0= -.10706874E+04  d E =-.107069E+04
  28 F= -.10707127E+04 E0= -.10707127E+04  d E =-.107071E+04
  29 F= -.10706736E+04 E0= -.10706736E+04  d E =-.107067E+04
  30 F= -.10707135E+04 E0= -.10707135E+04  d E =-.107071E+04
  31 F= -.10706738E+04 E0= -.10706738E+04  d E =-.107067E+04
   1 F= -.10707135E+04 E0= -.10707135E+04  d E =-.303595E-33

       N       E                     dE             d eps       ncg     rms          rms(c)
...
DAV:   8    -0.107071297428E+04    0.16940E-02   -0.11733E-02   864   0.162E+00    0.996E-02
DAV:   9    -0.107071433760E+04   -0.13633E-02   -0.15749E-02   736   0.365E-01    0.211E-01
DAV:  10    -0.107071360513E+04    0.73247E-03   -0.33952E-03   760   0.315E-01    0.108E-01
DAV:  11    -0.107071344163E+04    0.16350E-03   -0.95003E-04   456   0.324E-01    0.523E-02
DAV:  12    -0.107071358050E+04   -0.13887E-03   -0.25347E-03   600   0.151E-01    0.564E-02
DAV:  13    -0.107071351304E+04    0.67462E-04   -0.34625E-04   352   0.931E-02
   1 F= -.10707135E+04 E0= -.10707135E+04  d E =-.303595E-33

  free  energy   TOTEN  =     -1070.71351304 eV
  energy  without entropy=    -1070.71351304  energy(sigma->0) =    -1070.71351304
```

With the other k-point the same atoms gave this.

```
   1 F= -.10706832E+04 E0= -.10706832E+04  d E =-.982779E-28
```

Among the native defects, the two relaxed states gave these values.

| State | E_defect − E_perfect (eV) | Far atoms' constant (V) | E_corr (eV) | E_f against the pure elements, at E_F = 0 (eV) |
|---|---|---|---|---|
| Lu-on-Sb antisite at 0 | −18.465 | 0.000 | 0.000 | −6.72 |
| Sb-on-Lu antisite at 0 | 18.814 | 0.000 | 0.000 | 7.07 |

The pair's cell lies −1070.7135 − (−1071.1201) = 0.407 eV from the perfect one, and its largest force ended at 0.248 eV/Å. The relaxation and the second sampling of k took 30 min of wall time on 16 CPU cores. Far apart the two are cheapest at charges 0 and 0, where they cost (−18.465) + (0.000) + (18.814) + (0.000) = 0.349 eV, counting each one's difference and its correction. Their binding energy is 0.349 − (0.407) = −0.06 ± 0.04 eV, where a positive value means that they attract. The error bar covers the k-points, the corrections and the three relaxations, and leaves out strain between images and the functional. An exchange adds and removes nothing, so the pair costs 0.41 eV under any conditions.

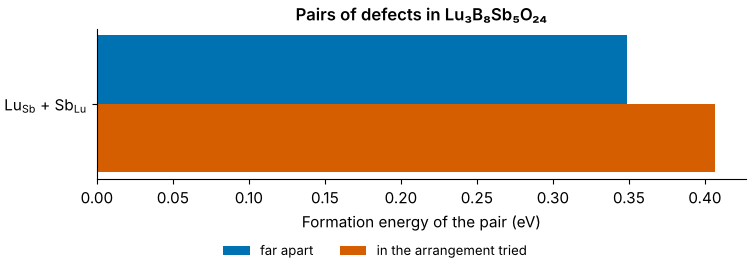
Each neutral pair's formation energy with its two defects far apart, and with the second on the nearest site of its kind to the first one's chosen site, which needn't be the closest pair in the crystal. The difference is their binding energy. A subscript is the site.

One arrangement of each pair was tried: the first defect on its chosen site, and the second on the nearest to that, which needn't be its own best. Another may bind more strongly.
